# Raman spectra of a single crystal: Mg2SbP3O12, polymorph F1

The nominal charges in Mg2SbP3O12 are Mg +2, Sb +5, P +5 and O -2.

The state of this polymorph that was run is F2-1.

The modes are from r²SCAN+rVV10, and the response to a field from r²SCAN, in our DFT code.

A single crystal shows a mode's Raman tensor entry by entry. With the laser polarised along i and the analyser along j, a line's area goes as the square of the entry ij, summed over a degenerate mode's partners, times (ν₀ − ν)⁴ (n + 1)/ν, as in a powder. The tensors are those calculated for the Raman spectrum, in the Cartesian axes of the relaxed cell, and are printed in its log.

The largest area is that of the mode at 1153 cm⁻¹ (Ag) in the geometry zz, where the squared entry is 14.5457 Å⁴/amu. With that as 100, at 532 nm and 300 K, the areas are:

| cm⁻¹ | Symmetry | xx | yy | zz | yz | xz | xy |
| --- | --- | --- | --- | --- | --- | --- | --- |
| 141.8 | Ag | 0.3 | 0.5 | 0.0 | 0.0 | 1.3 | 0.0 |
| 145.0 | Ag | 0.0 | 2.0 | 0.9 | 0.0 | 1.2 | 0.7 |
| 159.9 | Ag | 2.6 | 5.1 | 2.3 | 0.3 | 0.7 | 0.1 |
| 164.9 | Ag | 0.7 | 1.7 | 4.1 | 0.3 | 0.0 | 0.1 |
| 169.9 | Ag | 0.3 | 10.7 | 2.5 | 0.5 | 2.4 | 0.0 |
| 180.9 | Ag | 0.0 | 16.1 | 4.4 | 5.0 | 0.0 | 1.2 |
| 182.8 | Ag | 0.9 | 30.3 | 2.3 | 0.7 | 0.2 | 0.8 |
| 216.4 | Ag | 1.3 | 7.2 | 20.8 | 1.0 | 0.5 | 0.0 |
| 220.6 | Ag | 21.0 | 7.2 | 29.6 | 0.9 | 1.1 | 0.6 |
| 225.5 | Ag | 6.2 | 4.9 | 0.2 | 0.9 | 0.9 | 0.1 |
| 238.4 | Ag | 1.3 | 4.8 | 0.2 | 0.0 | 2.3 | 1.8 |
| 244.1 | Ag | 2.8 | 0.5 | 0.0 | 1.2 | 1.3 | 0.7 |
| 252.7 | Ag | 7.8 | 2.0 | 6.9 | 0.1 | 1.7 | 1.3 |
| 260.8 | Ag | 1.8 | 10.2 | 1.8 | 2.1 | 0.1 | 3.4 |
| 280.3 | Ag | 4.5 | 0.2 | 6.4 | 0.1 | 0.8 | 0.4 |
| 293.9 | Ag | 4.0 | 0.0 | 1.7 | 0.0 | 0.2 | 0.0 |
| 295.2 | Ag | 4.9 | 0.2 | 0.0 | 0.0 | 0.9 | 1.0 |
| 309.3 | Ag | 0.0 | 0.0 | 0.0 | 0.1 | 7.7 | 1.0 |
| 328.6 | Ag | 8.1 | 9.0 | 4.9 | 0.1 | 1.9 | 0.3 |
| 337.6 | Ag | 2.5 | 5.4 | 0.0 | 0.1 | 0.3 | 3.4 |
| 348.7 | Ag | 2.6 | 5.7 | 0.1 | 0.2 | 0.3 | 1.6 |
| 355.9 | Ag | 2.7 | 0.0 | 2.9 | 2.6 | 0.4 | 0.1 |
| 383.1 | Ag | 2.4 | 4.3 | 0.2 | 0.9 | 0.8 | 0.2 |
| 393.9 | Ag | 78.7 | 24.0 | 52.7 | 1.4 | 0.0 | 0.2 |
| 445.1 | Ag | 39.6 | 62.3 | 49.4 | 0.4 | 1.5 | 4.0 |
| 453.2 | Ag | 15.9 | 2.8 | 10.6 | 0.1 | 0.2 | 0.4 |
| 467.3 | Ag | 45.6 | 25.9 | 22.7 | 0.8 | 2.7 | 1.0 |
| 496.3 | Ag | 9.4 | 0.1 | 4.6 | 0.1 | 2.3 | 0.9 |
| 505.8 | Ag | 0.1 | 0.9 | 3.4 | 2.5 | 0.3 | 0.0 |
| 513.9 | Ag | 3.8 | 2.2 | 5.2 | 0.0 | 1.6 | 0.0 |
| 525.7 | Ag | 0.6 | 8.8 | 1.0 | 0.9 | 0.0 | 1.2 |
| 535.4 | Ag | 0.1 | 0.0 | 0.0 | 0.2 | 0.2 | 0.0 |
| 553.8 | Ag | 14.3 | 56.2 | 31.6 | 0.8 | 0.0 | 0.2 |
| 565.0 | Ag | 0.7 | 0.8 | 0.3 | 0.1 | 0.2 | 0.0 |
| 582.6 | Ag | 15.3 | 5.8 | 7.6 | 0.3 | 0.0 | 0.2 |
| 596.7 | Ag | 5.7 | 6.8 | 0.0 | 0.7 | 0.2 | 0.1 |
| 644.0 | Ag | 37.9 | 30.0 | 38.2 | 0.1 | 0.0 | 0.0 |
| 674.4 | Ag | 5.7 | 3.1 | 2.1 | 0.0 | 0.0 | 0.0 |
| 681.2 | Ag | 0.0 | 0.3 | 1.9 | 0.8 | 0.1 | 0.0 |
| 792.9 | Ag | 0.1 | 1.5 | 3.2 | 1.8 | 6.3 | 0.4 |
| 831.0 | Ag | 9.0 | 0.4 | 3.3 | 1.0 | 0.1 | 2.8 |
| 880.7 | Ag | 16.8 | 3.5 | 0.4 | 0.4 | 0.0 | 0.4 |
| 895.3 | Ag | 0.7 | 0.0 | 0.0 | 0.0 | 0.3 | 0.1 |
| 968.8 | Ag | 0.0 | 1.1 | 0.7 | 1.1 | 0.2 | 0.0 |
| 983.1 | Ag | 7.7 | 4.2 | 15.8 | 0.9 | 1.2 | 6.8 |
| 1077.6 | Ag | 0.0 | 0.0 | 0.0 | 0.0 | 7.7 | 1.3 |
| 1103.7 | Ag | 0.6 | 0.1 | 11.7 | 1.7 | 0.1 | 0.6 |
| 1153.3 | Ag | 83.4 | 76.9 | 100.0 | 0.3 | 0.5 | 5.1 |
| 1232.3 | Ag | 1.2 | 1.0 | 2.8 | 0.1 | 1.6 | 0.0 |
| 1246.1 | Ag | 0.6 | 12.7 | 1.2 | 1.3 | 0.9 | 3.9 |
| 1292.9 | Ag | 1.6 | 10.8 | 3.1 | 0.3 | 1.3 | 12.1 |

The Raman tensors are static ones, which hold for a laser well below the crystal's electronic transitions. On its k-mesh, r²SCAN+rVV10 gives a gap of 3.13 eV and a smallest direct gap of 3.21 eV. The r²SCAN run for the field gives a gap of 3.17 eV on its own mesh. HSE06 gives 4.34 eV, on the mesh of its run in a field. The laser's 2.33 eV is 0.80 eV below the smallest calculated gap, where the approach to resonance can already strengthen some lines more than others.

These gaps are only a guide to where absorption starts, since semilocal functionals tend to make gaps too small, a k-mesh can miss the band edges, and excitons are left out. The modes' frequencies and symmetries don't depend on the laser, but the strengths are those of scattering far from resonance, and a spectrum measured with this laser may have different ones.

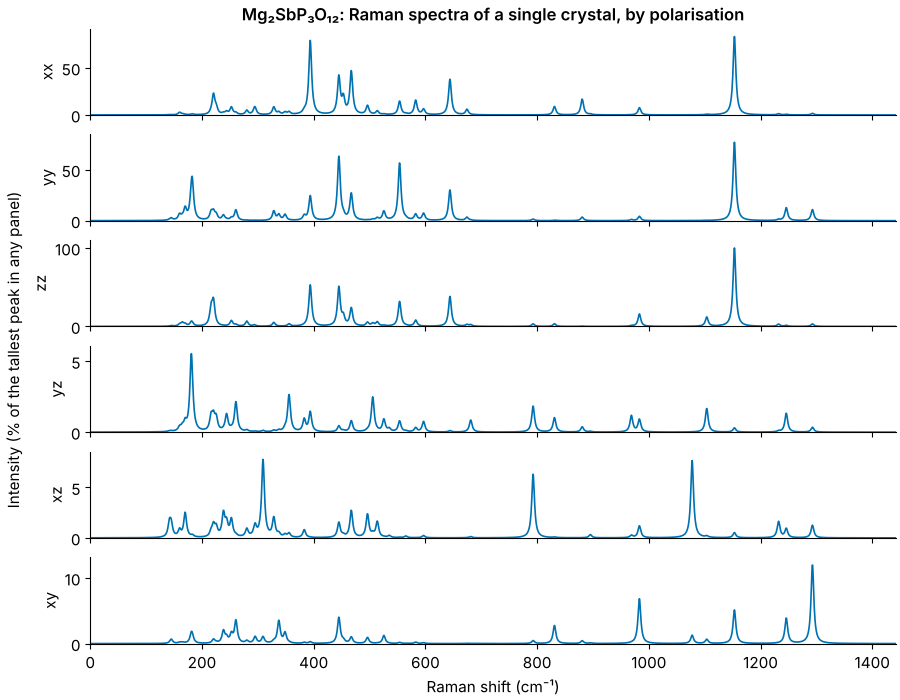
The Raman spectra of a single crystal of polymorph F1 of Mg2SbP3O12 at 532 nm and 300 K, with resonance left out. Each panel's two letters are the Cartesian axes along which the incoming and the scattered light are polarised, and each has its own scale. Lines are drawn 6 cm⁻¹ wide.
